# Powder patterns and thermal motion: Dy3V3Pb2F32, polymorph S1

DFT here is VASP in r²SCAN+rVV10.

The nominal charges in Dy3V3Pb2F32 are Dy +3, V +5, Pb +4 and F -1.

The phonons here are calculated in the learned interatomic potential that was used for the structure search.

A powder pattern is how a laboratory would recognise the phase. The lines' places follow from the cell by Bragg's law, λ = 2d sin θ, and their strengths from the structure factor F = Σ f·exp(−2π² g·U·g)·exp(2πi g·r), summed over the atoms. Here g is the reciprocal vector of length 1/d, r an atom's place, U its tensor of mean square displacements, and f its scattering strength. For X-rays f starts at the atomic number and falls with sin θ/λ, and for neutrons it's a fixed length, which doesn't grow with the atomic number. Both come from standard tables for neutral, natural atoms. The wavelength is set to λ = 1.5406 Å (copper Kα₁) throughout.

Polymorph S1's values are those of ordering F2-1 (P1, 40 atoms) alone. It stands for 100% of the weight at 300 K, which is its own and that of any other orderings that weren't calculated and are assigned to it. It is periodic, so disorder among the sites isn't included. In DFT S1 relaxes to the same structure as F2-1, so their shares are added.

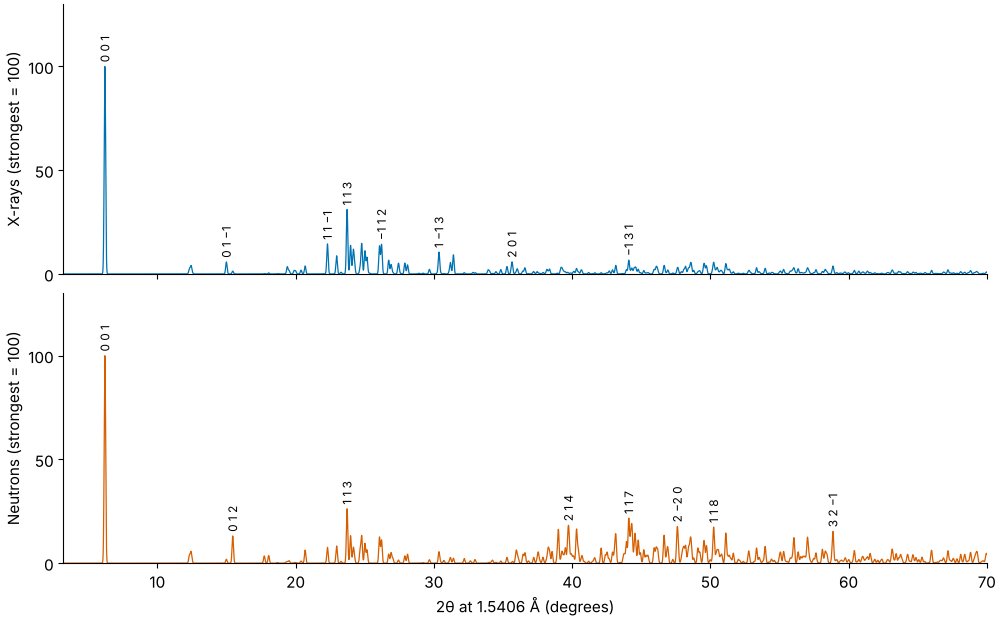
The calculated powder pattern of S1, for X-rays (top) and neutrons (bottom). Lines are given a full width of 0.12°, and some strong peaks are labelled, in the conventional cell of S1, by the reflection that adds the most at their top.

## Polymorph S1

DFT's static cell, in P1, has a = 5.085, b = 7.438 and c = 14.667 Å, with α = 76.1°, β = 80.5° and γ = 79.1°. The thermal strain comes from the learned potential's phonons in twelve strained cells. To first order it is the elastic compliance times Σ E·γ/V, where E is a mode's energy with its zero-point part, γ its Grüneisen tensor and V the volume. At 300 K that gives 1.05%, 1.01% and 0.90% along a, b and c. The cell then has a = 5.138, b = 7.513 and c = 14.799 Å, with α = 75.7°, β = 80.4° and γ = 78.5°, which is 2.6% larger in volume. The fractional coordinates are left as DFT's.

### Thermal motion

An atom of mass m has U = Σ E·e·e*/(m·ω²), averaged over the mesh's wave vectors and summed over the branches, where E is a mode's energy with its zero-point part and e the atom's part of its eigenvector. These come from the learned potential's harmonic phonons, on a mesh of 12×8×4. A finite mesh misses a little of the longest waves' motion. At 300 K the distinct sites have the following, in Å², with B = 8π²U for the mean.

| Element and Wyckoff letter | x | y | z | Least U | Middle | Greatest | Mean U | B |
| --- | --- | --- | --- | --- | --- | --- | --- | --- |
| F a | 0.2896 | 0.5663 | 0.5280 | 0.0100 | 0.0161 | 0.0273 | 0.0178 | 1.41 |
| F a | 0.6588 | 0.4177 | 0.4104 | 0.0075 | 0.0214 | 0.0302 | 0.0197 | 1.55 |
| F a | 0.1487 | 0.9275 | 0.6672 | 0.0124 | 0.0273 | 0.0448 | 0.0282 | 2.23 |
| F a | 0.3385 | 0.9476 | 0.2495 | 0.0102 | 0.0158 | 0.0185 | 0.0148 | 1.17 |
| F a | 0.0170 | 0.7447 | 0.0563 | 0.0091 | 0.0164 | 0.0190 | 0.0148 | 1.17 |
| F a | 0.2017 | 0.6395 | 0.3307 | 0.0102 | 0.0131 | 0.0331 | 0.0188 | 1.48 |
| F a | 0.4191 | 0.7769 | 0.8948 | 0.0116 | 0.0205 | 0.0275 | 0.0199 | 1.57 |
| F a | 0.1498 | 0.1101 | 0.9718 | 0.0103 | 0.0194 | 0.0325 | 0.0207 | 1.64 |
| F a | 0.2685 | 0.4781 | 0.1835 | 0.0073 | 0.0180 | 0.0288 | 0.0180 | 1.42 |
| F a | 0.7438 | 0.9659 | 0.3462 | 0.0099 | 0.0199 | 0.0227 | 0.0175 | 1.38 |
| F a | 0.4201 | 0.6389 | 0.7542 | 0.0161 | 0.0292 | 0.0502 | 0.0319 | 2.52 |
| F a | 0.6631 | 0.3935 | 0.9315 | 0.0102 | 0.0177 | 0.0229 | 0.0169 | 1.33 |
| F a | 0.7527 | 0.4160 | 0.1004 | 0.0095 | 0.0176 | 0.0208 | 0.0160 | 1.26 |
| F a | 0.7614 | 0.6820 | 0.2518 | 0.0096 | 0.0161 | 0.0192 | 0.0150 | 1.18 |
| F a | 0.9797 | 0.7418 | 0.8399 | 0.0103 | 0.0174 | 0.0281 | 0.0186 | 1.47 |
| F a | 0.9301 | 0.6309 | 0.6646 | 0.0120 | 0.0314 | 0.0538 | 0.0324 | 2.56 |
| F a | 0.1670 | 0.4458 | 0.9584 | 0.0123 | 0.0200 | 0.0331 | 0.0218 | 1.72 |
| F a | 0.6611 | 0.0387 | 0.9456 | 0.0138 | 0.0233 | 0.0331 | 0.0234 | 1.85 |
| F a | 0.0718 | 0.3021 | 0.5115 | 0.0115 | 0.0181 | 0.0314 | 0.0204 | 1.61 |
| F a | 0.4151 | 0.2816 | 0.8255 | 0.0111 | 0.0196 | 0.0523 | 0.0277 | 2.19 |
| F a | 0.3092 | 0.2334 | 0.3494 | 0.0111 | 0.0162 | 0.0188 | 0.0153 | 1.21 |
| F a | 0.9048 | 0.0219 | 0.1527 | 0.0074 | 0.0167 | 0.0217 | 0.0152 | 1.20 |
| F a | 0.8094 | 0.6421 | 0.5021 | 0.0116 | 0.0173 | 0.0298 | 0.0196 | 1.55 |
| F a | 0.4838 | 0.7925 | 0.0908 | 0.0093 | 0.0144 | 0.0195 | 0.0144 | 1.14 |
| F a | 0.8857 | 0.2720 | 0.2702 | 0.0108 | 0.0118 | 0.0355 | 0.0194 | 1.53 |
| F a | 0.7048 | 0.3750 | 0.6383 | 0.0102 | 0.0361 | 0.0454 | 0.0306 | 2.42 |
| F a | 0.1972 | 0.9135 | 0.4507 | 0.0077 | 0.0179 | 0.0287 | 0.0181 | 1.43 |
| F a | 0.0904 | 0.0509 | 0.8151 | 0.0165 | 0.0226 | 0.0283 | 0.0225 | 1.77 |
| F a | 0.5649 | 0.9620 | 0.7333 | 0.0115 | 0.0329 | 0.0485 | 0.0310 | 2.45 |
| F a | 0.6728 | 0.0547 | 0.5230 | 0.0116 | 0.0279 | 0.0480 | 0.0292 | 2.30 |
| F a | 0.1974 | 0.3080 | 0.6679 | 0.0108 | 0.0243 | 0.0468 | 0.0273 | 2.15 |
| F a | 0.4178 | 0.1956 | 0.0755 | 0.0099 | 0.0181 | 0.0277 | 0.0186 | 1.46 |
| V a | 0.9947 | 0.4686 | 0.5960 | 0.0094 | 0.0098 | 0.0163 | 0.0118 | 0.93 |
| V a | 0.4109 | 0.2362 | 0.9449 | 0.0082 | 0.0111 | 0.0136 | 0.0110 | 0.87 |
| V a | 0.2799 | 0.8615 | 0.7725 | 0.0095 | 0.0141 | 0.0165 | 0.0134 | 1.06 |
| Dy a | 0.7557 | 0.6479 | 0.9813 | 0.0082 | 0.0085 | 0.0127 | 0.0098 | 0.77 |
| Dy a | 0.5253 | 0.7203 | 0.3918 | 0.0066 | 0.0093 | 0.0114 | 0.0091 | 0.72 |
| Dy a | 0.5520 | 0.2103 | 0.2097 | 0.0067 | 0.0089 | 0.0098 | 0.0085 | 0.67 |
| Pb a | 0.1383 | 0.7607 | 0.1872 | 0.0060 | 0.0087 | 0.0095 | 0.0081 | 0.64 |
| Pb a | 0.9271 | 0.1634 | 0.4145 | 0.0064 | 0.0092 | 0.0133 | 0.0096 | 0.76 |

| T (K) | Mean U of F | Mean U of V | Mean U of Dy | Mean U of Pb |
| --- | --- | --- | --- | --- |
| 0 | 0.0047 | 0.0019 | 0.0011 | 0.0010 |
| 100 | 0.0085 | 0.0045 | 0.0032 | 0.0031 |
| 200 | 0.0146 | 0.0082 | 0.0061 | 0.0060 |
| 300 | 0.0211 | 0.0121 | 0.0091 | 0.0089 |
| 400 | 0.0277 | 0.0159 | 0.0121 | 0.0118 |
| 600 | 0.0412 | 0.0238 | 0.0181 | 0.0176 |
| 900 | 0.0615 | 0.0355 | 0.0271 | 0.0264 |

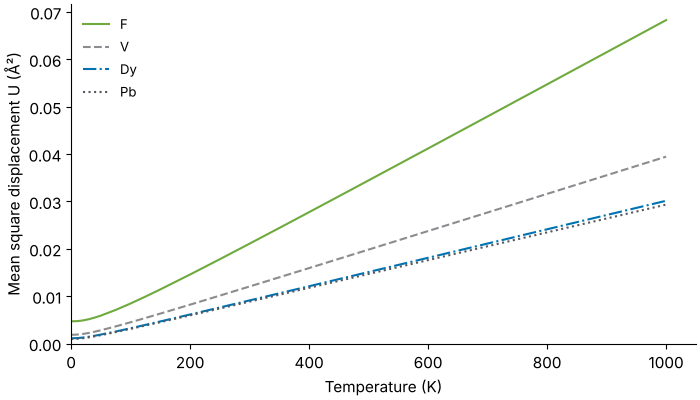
The harmonic mean square displacement along one direction in S1, averaged over directions and over each element's atoms. What remains at 0 K is zero-point motion.

### The strongest X-ray line, worked through

For 0 0 1, d = 14.2265 Å, so 2θ = 6.21° and sin θ/λ = 0.0351 per Å. Each element's sum is over its atoms in the calculated cell of 40, and holds their phases and thermal factors.

| Element | f (electrons) | Sum, real part | Imaginary part |
| --- | --- | --- | --- |
| F | 8.91 | 0.671 | −0.200 |
| V | 22.59 | 0.258 | −1.895 |
| Dy | 65.29 | 0.466 | 1.479 |
| Pb | 81.35 | −0.474 | 1.434 |

Adding f times each sum gives |F| = 168.6 electrons. The line's strength is |F|² times the number of equivalent reflections, 2, times the Lorentz and polarisation factor (1 + cos²2θ)/(sin²θ·cos θ) = 679.2. Neutrons have the same form without the factor 1 + cos²2θ.

### Lines

From 2θ = 3.1° to 70°, 267 distinct reflections reach 1% of the strongest for X-rays or for neutrons. These are the 150 strongest. Reflections that overlap are listed apart.

| h k l | d (Å) | 2θ (°) | Equivalents | X-ray F (electrons) | X-ray strength (strongest = 100) | Neutron F (fm) | Neutron strength (strongest = 100) |
| --- | --- | --- | --- | --- | --- | --- | --- |
| 0 0 1 | 14.2265 | 6.21 | 2 | 168.6 | 100.0 | 38.7 | 100.0 |
| 0 1 0 | 7.1794 | 12.32 | 2 | 52.4 | 2.4 | 14.5 | 3.6 |
| 0 0 2 | 7.1133 | 12.43 | 2 | 64.3 | 3.6 | 17.5 | 5.1 |
| 0 1 −1 | 5.9041 | 14.99 | 2 | 98.7 | 5.8 | 12.7 | 1.9 |
| 0 1 2 | 5.7284 | 15.46 | 2 | 49.3 | 1.4 | 34.6 | 13.1 |
| 1 0 0 | 4.9969 | 17.74 | 2 | 22.0 | 0.2 | 20.4 | 3.5 |
| 1 0 1 | 4.9092 | 18.06 | 2 | 34.9 | 0.5 | 21.3 | 3.7 |
| 0 1 −2 | 4.5713 | 19.40 | 2 | 99.4 | 3.5 | 10.1 | 0.7 |
| 1 1 2 | 4.2892 | 20.69 | 2 | 112.3 | 3.9 | 32.0 | 6.3 |
| 1 1 −1 | 3.9822 | 22.31 | 2 | 235.0 | 14.5 | 37.8 | 7.6 |
| 1 0 −2 | 3.8689 | 22.97 | 2 | 188.3 | 8.7 | 40.5 | 8.3 |
| 1 1 3 | 3.7472 | 23.73 | 2 | 367.1 | 31.0 | 74.5 | 26.2 |
| −1 1 1 | 3.7083 | 23.98 | 2 | 246.9 | 13.7 | 53.4 | 13.2 |
| 0 2 1 | 3.6797 | 24.17 | 2 | 205.0 | 9.3 | 31.7 | 4.6 |
| 1 0 3 | 3.6754 | 24.20 | 2 | 85.2 | 1.6 | 24.6 | 2.8 |
| 1 −1 1 | 3.6658 | 24.26 | 2 | 145.7 | 4.7 | 21.2 | 2.0 |
| 0 1 −3 | 3.6060 | 24.67 | 2 | 113.9 | 2.7 | 37.2 | 6.1 |
| 0 2 0 | 3.5897 | 24.78 | 2 | 262.8 | 14.5 | 54.3 | 12.8 |
| 0 0 4 | 3.5566 | 25.02 | 2 | 231.8 | 11.1 | 47.2 | 9.5 |
| 0 2 2 | 3.5358 | 25.17 | 2 | 197.2 | 7.9 | 38.7 | 6.3 |
| 1 1 −2 | 3.4155 | 26.07 | 2 | 266.2 | 13.4 | 56.3 | 12.5 |
| −1 1 2 | 3.3963 | 26.22 | 2 | 275.0 | 14.1 | 53.2 | 11.1 |
| 1 −1 2 | 3.3318 | 26.74 | 2 | 192.1 | 6.6 | 34.0 | 4.3 |
| 0 2 −1 | 3.3107 | 26.91 | 2 | 160.0 | 4.5 | 36.7 | 5.0 |
| 1 2 1 | 3.2958 | 27.03 | 2 | 63.9 | 0.7 | 25.0 | 2.3 |
| 1 2 2 | 3.2496 | 27.42 | 2 | 139.1 | 3.3 | 17.1 | 1.0 |
| 1 0 −3 | 3.2443 | 27.47 | 2 | 120.2 | 2.4 | 12.8 | 0.6 |
| 1 1 4 | 3.1950 | 27.90 | 2 | 179.1 | 5.2 | 31.8 | 3.5 |
| 1 2 0 | 3.1733 | 28.10 | 2 | 164.8 | 4.4 | 35.6 | 4.3 |
| 1 −1 3 | 2.9407 | 30.37 | 2 | 275.6 | 10.4 | 42.7 | 5.4 |
| 0 2 4 | 2.8642 | 31.20 | 2 | 204.5 | 5.4 | 30.7 | 2.6 |
| 0 0 5 | 2.8453 | 31.42 | 2 | 269.6 | 9.2 | 29.3 | 2.4 |
| 2 1 1 | 2.5412 | 35.29 | 2 | 190.8 | 3.6 | 35.4 | 2.8 |
| 0 2 5 | 2.5184 | 35.62 | 2 | 178.9 | 3.1 | 4.7 | 0.0 |
| 2 0 1 | 2.5146 | 35.68 | 2 | 186.3 | 3.3 | 5.1 | 0.1 |
| 1 1 −4 | 2.4946 | 35.97 | 2 | 62.0 | 0.4 | 46.9 | 4.7 |
| −1 2 3 | 2.4626 | 36.46 | 2 | 52.9 | 0.3 | 42.9 | 3.9 |
| 2 0 2 | 2.4546 | 36.58 | 2 | 165.8 | 2.5 | 29.6 | 1.8 |
| 1 −2 2 | 2.4533 | 36.60 | 2 | 50.9 | 0.2 | 37.3 | 2.9 |
| 2 1 3 | 2.4133 | 37.23 | 2 | 95.9 | 0.8 | 36.5 | 2.7 |
| 0 3 0 | 2.3931 | 37.55 | 2 | 52.8 | 0.2 | 49.7 | 4.9 |
| 1 1 6 | 2.3499 | 38.27 | 2 | 62.1 | 0.3 | 51.9 | 5.2 |
| 1 3 3 | 2.3440 | 38.37 | 2 | 166.6 | 2.3 | 52.1 | 5.2 |
| 2 0 3 | 2.3332 | 38.55 | 2 | 28.1 | 0.1 | 54.4 | 5.6 |
| 1 3 0 | 2.3116 | 38.93 | 2 | 66.3 | 0.3 | 43.0 | 3.5 |
| −1 1 5 | 2.3069 | 39.01 | 2 | 26.4 | 0.1 | 90.7 | 15.3 |
| 2 2 2 | 2.2972 | 39.18 | 2 | 180.0 | 2.5 | 29.3 | 1.6 |
| 2 2 1 | 2.2920 | 39.28 | 2 | 172.1 | 2.3 | 53.4 | 5.2 |
| 0 2 −4 | 2.2856 | 39.39 | 2 | 124.4 | 1.2 | 41.9 | 3.2 |
| 0 3 −1 | 2.2787 | 39.52 | 2 | 115.6 | 1.0 | 63.1 | 7.2 |
| −1 2 4 | 2.2687 | 39.70 | 2 | 78.0 | 0.5 | 72.1 | 9.4 |
| 2 1 4 | 2.2648 | 39.77 | 2 | 38.5 | 0.1 | 84.8 | 12.9 |
| 1 0 6 | 2.2534 | 39.98 | 2 | 24.5 | 0.0 | 37.1 | 2.4 |
| 2 −1 0 | 2.2476 | 40.09 | 2 | 95.7 | 0.7 | 38.4 | 2.6 |
| 1 3 4 | 2.2357 | 40.31 | 2 | 113.3 | 0.9 | 55.3 | 5.4 |
| 2 −1 1 | 2.2347 | 40.33 | 2 | 152.1 | 1.7 | 78.1 | 10.7 |
| 2 2 0 | 2.2299 | 40.42 | 2 | 48.1 | 0.2 | 41.6 | 3.0 |
| 0 3 4 | 2.2276 | 40.46 | 2 | 108.4 | 0.9 | 47.7 | 4.0 |
| 1 2 6 | 2.2137 | 40.73 | 2 | 85.0 | 0.5 | 41.2 | 2.9 |
| 2 2 4 | 2.1446 | 42.10 | 2 | 95.5 | 0.6 | 66.8 | 7.2 |
| 0 3 −2 | 2.1299 | 42.41 | 2 | 50.7 | 0.2 | 49.3 | 3.9 |
| 2 2 −1 | 2.1237 | 42.53 | 2 | 91.9 | 0.5 | 56.8 | 5.1 |
| 2 0 −3 | 2.1052 | 42.93 | 2 | 176.1 | 2.0 | 58.0 | 5.3 |
| 1 2 −4 | 2.0984 | 43.07 | 2 | 68.9 | 0.3 | 57.4 | 5.1 |
| 1 3 5 | 2.0943 | 43.16 | 2 | 222.5 | 3.1 | 87.5 | 11.9 |
| −1 2 5 | 2.0692 | 43.71 | 2 | 28.1 | 0.0 | 45.3 | 3.1 |
| 2 −1 3 | 2.0652 | 43.80 | 2 | 32.3 | 0.1 | 48.8 | 3.6 |
| 1 −2 4 | 2.0592 | 43.93 | 2 | 183.4 | 2.0 | 82.3 | 10.2 |
| 1 1 7 | 2.0520 | 44.10 | 2 | 225.8 | 3.1 | 88.6 | 11.7 |
| −1 3 1 | 2.0516 | 44.11 | 2 | 244.5 | 3.6 | 80.2 | 9.6 |
| 1 0 −6 | 2.0459 | 44.23 | 2 | 127.8 | 1.0 | 87.5 | 11.4 |
| 2 1 −3 | 2.0424 | 44.32 | 2 | 148.2 | 1.3 | 60.6 | 5.4 |
| 1 3 −2 | 2.0414 | 44.34 | 2 | 153.2 | 1.4 | 87.9 | 11.4 |
| −1 1 6 | 2.0353 | 44.48 | 2 | 189.5 | 2.1 | 45.4 | 3.0 |
| 0 0 7 | 2.0324 | 44.55 | 2 | 98.5 | 0.6 | 76.2 | 8.5 |
| 1 −3 0 | 2.0320 | 44.55 | 2 | 129.4 | 1.0 | 46.6 | 3.2 |
| −1 3 2 | 2.0291 | 44.62 | 2 | 203.4 | 2.4 | 52.3 | 4.0 |
| 0 2 −5 | 2.0221 | 44.78 | 2 | 196.6 | 2.2 | 87.1 | 11.1 |
| 2 2 5 | 2.0153 | 44.94 | 2 | 106.7 | 0.7 | 58.5 | 4.9 |
| 2 0 5 | 2.0050 | 45.19 | 2 | 169.9 | 1.6 | 66.9 | 6.4 |
| −2 1 3 | 1.9986 | 45.34 | 2 | 91.1 | 0.5 | 49.3 | 3.5 |
| 1 −1 6 | 1.9937 | 45.46 | 2 | 81.3 | 0.4 | 43.5 | 2.7 |
| 1 −3 1 | 1.9739 | 45.94 | 2 | 188.8 | 2.0 | 69.5 | 6.7 |
| −1 3 3 | 1.9686 | 46.07 | 2 | 181.5 | 1.8 | 50.3 | 3.5 |
| 0 3 −3 | 1.9680 | 46.08 | 2 | 134.3 | 1.0 | 46.1 | 2.9 |
| 2 3 2 | 1.9632 | 46.20 | 2 | 140.2 | 1.1 | 59.4 | 4.9 |
| 2 3 3 | 1.9457 | 46.64 | 2 | 229.0 | 2.8 | 88.1 | 10.5 |
| 2 3 1 | 1.9438 | 46.69 | 2 | 184.8 | 1.8 | 55.8 | 4.2 |
| 2 −1 4 | 1.9374 | 46.86 | 2 | 54.5 | 0.2 | 55.4 | 4.1 |
| 2 0 −4 | 1.9345 | 46.93 | 2 | 186.9 | 1.8 | 67.5 | 6.1 |
| 0 3 6 | 1.9095 | 47.58 | 2 | 85.3 | 0.4 | 65.1 | 5.6 |
| 2 −2 0 | 1.9087 | 47.60 | 2 | 167.8 | 1.4 | 80.8 | 8.6 |
| 1 1 −6 | 1.9062 | 47.67 | 2 | 208.2 | 2.2 | 78.8 | 8.1 |
| 2 3 4 | 1.8942 | 47.99 | 2 | 64.9 | 0.2 | 62.5 | 5.0 |
| 2 3 0 | 1.8906 | 48.09 | 2 | 203.0 | 2.0 | 72.9 | 6.8 |
| 2 −2 1 | 1.8860 | 48.21 | 2 | 205.1 | 2.1 | 61.0 | 4.8 |
| −1 3 4 | 1.8795 | 48.39 | 2 | 170.2 | 1.4 | 46.3 | 2.7 |
| 1 2 −5 | 1.8773 | 48.45 | 2 | 193.6 | 1.8 | 67.4 | 5.8 |
| 2 2 6 | 1.8736 | 48.55 | 2 | 255.7 | 3.2 | 82.8 | 8.7 |
| 2 1 −4 | 1.8710 | 48.62 | 2 | 274.5 | 3.6 | 74.1 | 6.9 |
| −2 1 4 | 1.8647 | 48.80 | 2 | 191.0 | 1.7 | 44.7 | 2.5 |
| −2 2 2 | 1.8542 | 49.09 | 2 | 131.4 | 0.8 | 73.8 | 6.8 |
| 2 2 −3 | 1.8486 | 49.25 | 2 | 155.9 | 1.1 | 58.8 | 4.3 |
| 0 4 2 | 1.8398 | 49.50 | 2 | 173.3 | 1.4 | 61.5 | 4.6 |
| 2 0 6 | 1.8377 | 49.56 | 2 | 294.0 | 4.0 | 78.9 | 7.6 |
| 2 −2 2 | 1.8329 | 49.70 | 2 | 227.6 | 2.4 | 46.2 | 2.6 |
| 0 4 1 | 1.8319 | 49.73 | 2 | 184.4 | 1.6 | 70.6 | 6.1 |
| 1 1 8 | 1.8144 | 50.24 | 2 | 326.5 | 4.8 | 116.8 | 16.3 |
| 0 3 −4 | 1.8083 | 50.42 | 2 | 155.6 | 1.1 | 53.3 | 3.4 |
| 1 0 −7 | 1.8059 | 50.50 | 2 | 241.7 | 2.6 | 59.5 | 4.2 |
| 0 2 −6 | 1.8030 | 50.58 | 2 | 114.4 | 0.6 | 62.7 | 4.7 |
| 1 4 4 | 1.7980 | 50.73 | 2 | 182.3 | 1.5 | 47.4 | 2.6 |
| 0 4 0 | 1.7948 | 50.83 | 2 | 168.4 | 1.2 | 56.9 | 3.8 |
| 1 3 7 | 1.7859 | 51.10 | 2 | 190.9 | 1.6 | 69.6 | 5.6 |
| 1 4 0 | 1.7852 | 51.12 | 2 | 182.2 | 1.4 | 67.5 | 5.3 |
| −2 2 3 | 1.7849 | 51.13 | 2 | 221.8 | 2.1 | 58.5 | 4.0 |
| 1 −3 3 | 1.7810 | 51.25 | 2 | 199.4 | 1.7 | 51.4 | 3.1 |
| 1 −1 7 | 1.7770 | 51.38 | 2 | 222.8 | 2.1 | 54.7 | 3.4 |
| 0 4 4 | 1.7679 | 51.66 | 2 | 158.0 | 1.0 | 64.9 | 4.8 |
| 0 4 −1 | 1.7336 | 52.76 | 2 | 92.3 | 0.3 | 48.9 | 2.6 |
| 2 3 −2 | 1.7160 | 53.34 | 2 | 205.1 | 1.6 | 70.2 | 5.3 |
| −2 2 4 | 1.6982 | 53.95 | 2 | 171.2 | 1.1 | 64.7 | 4.5 |
| 0 4 5 | 1.6975 | 53.97 | 2 | 166.3 | 1.1 | 46.7 | 2.3 |
| 2 −2 4 | 1.6659 | 55.08 | 2 | 157.3 | 0.9 | 60.7 | 3.8 |
| −1 3 6 | 1.6602 | 55.29 | 2 | 210.6 | 1.6 | 62.3 | 4.0 |
| 3 1 4 | 1.6395 | 56.05 | 2 | 211.3 | 1.6 | 72.4 | 5.3 |
| 3 1 −1 | 1.6393 | 56.05 | 2 | 168.3 | 1.0 | 80.0 | 6.4 |
| 3 0 −1 | 1.6311 | 56.36 | 2 | 247.6 | 2.1 | 68.6 | 4.7 |
| 2 3 7 | 1.6187 | 56.83 | 2 | 122.5 | 0.5 | 54.5 | 2.9 |
| 0 4 6 | 1.6137 | 57.02 | 2 | 220.1 | 1.6 | 90.1 | 7.9 |
| 1 0 −8 | 1.6132 | 57.04 | 2 | 137.2 | 0.6 | 61.8 | 3.7 |
| 3 2 4 | 1.6109 | 57.13 | 2 | 188.6 | 1.2 | 60.2 | 3.5 |
| 1 −1 8 | 1.5980 | 57.64 | 2 | 213.2 | 1.5 | 68.8 | 4.5 |
| 2 4 0 | 1.5867 | 58.09 | 2 | 84.1 | 0.2 | 54.7 | 2.8 |
| 3 0 4 | 1.5860 | 58.11 | 2 | 163.5 | 0.9 | 61.5 | 3.6 |
| 0 0 9 | 1.5807 | 58.33 | 2 | 196.6 | 1.2 | 64.7 | 3.9 |
| 0 4 −3 | 1.5674 | 58.87 | 2 | 130.7 | 0.5 | 66.2 | 4.1 |
| 3 2 −1 | 1.5672 | 58.88 | 2 | 238.7 | 1.8 | 79.7 | 5.9 |
| 1 2 −7 | 1.5308 | 60.42 | 2 | 210.6 | 1.3 | 73.4 | 4.8 |
| 1 −4 2 | 1.5167 | 61.04 | 2 | 167.1 | 0.8 | 51.7 | 2.3 |
| 3 −1 4 | 1.4715 | 63.13 | 2 | 183.5 | 0.9 | 70.0 | 4.1 |
| 2 −2 6 | 1.4703 | 63.19 | 2 | 203.3 | 1.1 | 57.4 | 2.8 |
| 1 1 10 | 1.4650 | 63.45 | 2 | 119.3 | 0.4 | 69.2 | 4.0 |
| 0 1 10 | 1.4586 | 63.76 | 2 | 179.8 | 0.8 | 60.3 | 3.0 |
| −1 3 8 | 1.4402 | 64.67 | 2 | 164.0 | 0.7 | 54.2 | 2.4 |
| −3 2 1 | 1.4144 | 65.99 | 2 | 139.0 | 0.5 | 56.0 | 2.5 |
| 3 −1 5 | 1.4140 | 66.02 | 2 | 202.6 | 1.0 | 58.7 | 2.7 |
| 2 5 2 | 1.3924 | 67.18 | 2 | 206.8 | 1.0 | 59.6 | 2.7 |
| 1 3 10 | 1.3922 | 67.18 | 2 | 184.4 | 0.8 | 56.0 | 2.4 |
| 2 −2 7 | 1.3756 | 68.11 | 2 | 165.5 | 0.6 | 61.9 | 2.9 |

## Limits

As a test, six supercells were drawn from the harmonic phonons' own distribution of displacements, with zero-point motion. This is the rms force that the harmonic constants miss in them, as a share of the whole, at the first of 100, 300 and 600 K where it passes 40%. The test's supercell is smaller than the phonons', and has harmonic constants of its own. A large share need not shift an element's mean frequency much.

| T (K) | All atoms of S1 | F | V | Dy | Pb |
| --- | --- | --- | --- | --- | --- |
| 600 | 46% | 49% | 40% | 44% | 43% |

Texture, absorption, anomalous scattering and diffuse scattering are left out. Each ordering is periodic, so lines that come only from its order would be weaker, broader or absent in a disordered sample. Neutrons are strongly absorbed by natural Dy, and that absorption is left out. In S1 46% of the rms force at 600 K isn't harmonic, so its values at that temperature and above are rough. No separate long-range electric term is added to the phonons, so the splitting of longitudinal from transverse optical modes is missing at Γ and rough near it.
